# Thermal conductivity of the lattice: ErCrInO5, polymorph F1

The DFT runs are in VASP (r²SCAN+rVV10).

The nominal charges in ErCrInO5 are Er +3, Cr +6, In +1 and O -2.

The phonons here are calculated in the learned interatomic potential that was used for the structure search.

Phonons carry heat in two ways. Each mode travels as a particle until it is scattered, which gives κ = Σ c·v·v·τ/V from its heat capacity c, group velocity v and lifetime τ. Where branches lie closer together than their widths, heat also passes between them like a wave. That second part, the coherence, comes from the terms of the Green–Kubo formula that join two different branches at one wave vector, each weighted by a Lorentzian of their difference in frequency with the sum of their widths. It is negligible in simple crystals, but its share grows with temperature, and it can dominate in large or soft cells. Both need the modes' widths, and so the cubic part of the energy.

Polymorph F1's values are those of ordering F1-1 (Pmc2_1, 32 atoms) alone. It stands for 100% of the weight at 300 K, which is its own and that of any other orderings that weren't calculated and are assigned to it. It is periodic, so disorder among the sites isn't included.

## Polymorph F1

The structure (32 atoms in the primitive cell) is at rest in the potential, and its harmonic constants come from a supercell of 3200 atoms.

### How anharmonic it is

Six supercells were drawn at each temperature from the harmonic phonons' own distribution of displacements, with zero-point motion and without modes under 0.3 THz. The measure is the rms of the force that the harmonic constants miss, over the rms of the whole force. The test's supercell is smaller than the phonons', and has harmonic constants of its own. Perturbation theory is taken here to be rough where that passes 0.4.

| T (K) | All atoms | O | Cr | In | Er |
| --- | --- | --- | --- | --- | --- |
| 100 | 0.195 | 0.179 | 0.211 | 0.211 | 0.242 |
| 300 | 0.254 | 0.239 | 0.291 | 0.248 | 0.261 |
| 600 | 0.335 | 0.318 | 0.379 | 0.309 | 0.356 |

### Third-order force constants

Each atom of the primitive cell was moved by ±0.03 Å along each axis, together with each atom within 4.93 Å of it, in a supercell of 192 atoms. That took 48,528 supercells. From the force F on a third atom, Φ = −[F(+,+) − F(+,−) − F(−,+) + F(−,−)]/(4h²), where h is the step. The constants were kept for the 27,080 ordered sets of three atoms, the first in the primitive cell, that all lie within that range of one another. They should not depend on the order of the three, and averaging over the orders changed them by 0.92%. They should also sum to zero over any one atom, since moving the whole crystal costs nothing. The cut-off breaks that rule slightly, and restoring it changed them by 5.27%.

### Widths

A mode decays into two others, or merges with one, at a rate given by the golden rule, and its width is that rate over 2π. The sum runs over a mesh of 175 wave vectors, of which 36 are distinct, with tetrahedra for the conservation of energy. Natural isotopes add a width that doesn't depend on temperature. Widths here are full widths in THz, and a lifetime is τ = 1/(2π × width). These are the optical modes at Γ. The rule fails for a mode that is wider than its frequency, and overstates the isotopes' width in a flat branch. No separate long-range electric term is added to the phonons, so the splitting of longitudinal from transverse optical modes is missing at Γ and rough near it.

| Mode | THz | Width at 100 K | 300 K | 600 K | From isotopes | Lifetime at 300 K (ps) |
| --- | --- | --- | --- | --- | --- | --- |
| 4 | 2.34 | 0.0132 | 0.0709 | 0.1555 | 0.0002 | 2.24 |
| 5 | 2.37 | 0.0085 | 0.0423 | 0.0909 | 0.0002 | 3.75 |
| 6 | 2.60 | 0.0376 | 0.2036 | 0.4505 | 0.0002 | 0.781 |
| 7 | 2.72 | 0.0072 | 0.0360 | 0.0777 | 0.0001 | 4.41 |
| 8 | 2.92 | 0.0535 | 0.3036 | 0.6819 | 0.0002 | 0.524 |
| 9 | 3.02 | 0.0187 | 0.1146 | 0.2595 | 0.0003 | 1.39 |
| 10 | 3.04 | 0.0120 | 0.0575 | 0.1235 | 0.0006 | 2.74 |
| 11 | 3.45 | 0.0089 | 0.0510 | 0.1156 | 0.0005 | 3.09 |
| 12 | 3.60 | 0.0057 | 0.0266 | 0.0578 | 0.0001 | 5.96 |
| 13 | 3.75 | 0.0069 | 0.0424 | 0.0977 | 0.0004 | 3.72 |
| 14 | 3.80 | 0.0166 | 0.0759 | 0.1615 | 0.0003 | 2.09 |
| 15 | 3.81 | 0.0074 | 0.0453 | 0.1022 | 0.0003 | 3.49 |
| 16 | 3.86 | 0.0099 | 0.0543 | 0.1210 | 0.0004 | 2.91 |
| 17 | 3.90 | 0.0144 | 0.0654 | 0.1403 | 0.0002 | 2.42 |
| 18 | 4.04 | 0.0136 | 0.0621 | 0.1342 | 0.0004 | 2.55 |
| 19 | 4.04 | 0.0111 | 0.0570 | 0.1268 | 0.0002 | 2.79 |
| 20 | 4.42 | 0.0082 | 0.0419 | 0.0935 | 0.0002 | 3.78 |
| 21 | 4.73 | 0.0233 | 0.1161 | 0.2577 | 0.0002 | 1.37 |
| 22 | 4.94 | 0.0184 | 0.0953 | 0.2124 | 0.0002 | 1.67 |
| 23 | 4.95 | 0.0220 | 0.0805 | 0.1692 | 0.0003 | 1.97 |
| 24 | 5.22 | 0.0223 | 0.0840 | 0.1781 | 0.0001 | 1.89 |
| 25 | 5.44 | 0.0340 | 0.1196 | 0.2494 | 0.0003 | 1.33 |
| 26 | 5.60 | 0.0313 | 0.1205 | 0.2544 | 0.0003 | 1.32 |
| 27 | 5.61 | 0.0293 | 0.1191 | 0.2544 | 0.0003 | 1.33 |
| 28 | 6.13 | 0.0411 | 0.1694 | 0.3613 | 0.0003 | 0.938 |
| 29 | 6.42 | 0.0686 | 0.2260 | 0.4681 | 0.0002 | 0.704 |
| 30 | 6.61 | 0.0376 | 0.1565 | 0.3391 | 0.0001 | 1.02 |
| 31 | 6.77 | 0.0436 | 0.1702 | 0.3624 | 0.0003 | 0.933 |
| 32 | 6.77 | 0.0416 | 0.1561 | 0.3305 | 0.0003 | 1.02 |
| 33 | 6.96 | 0.0705 | 0.2612 | 0.5536 | 0.0015 | 0.606 |
| 34 | 6.97 | 0.0419 | 0.1435 | 0.3019 | 0.0004 | 1.11 |
| 35 | 7.28 | 0.0773 | 0.2887 | 0.6048 | 0.0005 | 0.550 |
| 36 | 7.28 | 0.0733 | 0.2624 | 0.5475 | 0.0005 | 0.605 |
| 37 | 8.19 | 0.0645 | 0.2166 | 0.4519 | 0.0005 | 0.733 |
| 38 | 8.39 | 0.0656 | 0.2160 | 0.4499 | 0.0032 | 0.726 |
| 39 | 9.04 | 0.0701 | 0.2688 | 0.5711 | 0.0028 | 0.586 |
| 40 | 9.26 | 0.0810 | 0.2714 | 0.5637 | 0.0009 | 0.584 |
| 41 | 9.27 | 0.0547 | 0.1752 | 0.3637 | 0.0008 | 0.904 |
| 42 | 9.70 | 0.0739 | 0.2390 | 0.4958 | 0.0012 | 0.663 |
| 43 | 9.78 | 0.1250 | 0.3802 | 0.7796 | 0.0016 | 0.417 |
| 44 | 9.83 | 0.0733 | 0.2359 | 0.4882 | 0.0020 | 0.669 |
| 45 | 9.94 | 0.1586 | 0.4904 | 1.0081 | 0.0011 | 0.324 |
| 46 | 10.33 | 0.0879 | 0.2879 | 0.6021 | 0.0009 | 0.551 |
| 47 | 10.64 | 0.0680 | 0.2282 | 0.4832 | 0.0010 | 0.694 |
| 48 | 10.66 | 0.1558 | 0.4408 | 0.8929 | 0.0012 | 0.360 |
| 49 | 11.02 | 0.0804 | 0.3010 | 0.6403 | 0.0004 | 0.528 |
| 50 | 11.13 | 0.1118 | 0.4065 | 0.8604 | 0.0025 | 0.389 |
| 51 | 11.35 | 0.0455 | 0.1503 | 0.3120 | 0.0008 | 1.05 |
| 52 | 11.49 | 0.0846 | 0.2394 | 0.4827 | 0.0007 | 0.663 |
| 53 | 11.55 | 0.0916 | 0.3288 | 0.6942 | 0.0009 | 0.483 |
| 54 | 11.85 | 0.0841 | 0.2811 | 0.5871 | 0.0009 | 0.564 |
| 55 | 12.31 | 0.0911 | 0.2780 | 0.5701 | 0.0014 | 0.570 |
| 56 | 12.33 | 0.0716 | 0.2333 | 0.4844 | 0.0088 | 0.657 |
| 57 | 12.34 | 0.1289 | 0.4236 | 0.8811 | 0.0009 | 0.375 |
| 58 | 12.59 | 0.1096 | 0.3135 | 0.6373 | 0.0021 | 0.504 |
| 59 | 12.59 | 0.1092 | 0.3043 | 0.6145 | 0.0023 | 0.519 |
| 60 | 12.63 | 0.0818 | 0.2611 | 0.5421 | 0.0012 | 0.607 |
| 61 | 12.78 | 0.1012 | 0.2930 | 0.5967 | 0.0043 | 0.535 |
| 62 | 13.03 | 0.1235 | 0.3838 | 0.7879 | 0.0008 | 0.414 |
| 63 | 13.08 | 0.1047 | 0.2833 | 0.5743 | 0.0007 | 0.560 |
| 64 | 13.36 | 0.1055 | 0.3009 | 0.6147 | 0.0010 | 0.527 |
| 65 | 13.88 | 0.1674 | 0.3880 | 0.7551 | 0.0028 | 0.407 |
| 66 | 13.96 | 0.1044 | 0.3077 | 0.6259 | 0.0023 | 0.513 |
| 67 | 14.12 | 0.2078 | 0.4907 | 0.9593 | 0.0021 | 0.323 |
| 68 | 14.14 | 0.1509 | 0.3843 | 0.7624 | 0.0016 | 0.412 |
| 69 | 14.53 | 0.0715 | 0.2069 | 0.4203 | 0.0068 | 0.745 |
| 70 | 14.74 | 0.0732 | 0.2030 | 0.4116 | 0.0013 | 0.779 |
| 71 | 14.87 | 0.2356 | 0.5747 | 1.1279 | 0.0009 | 0.277 |
| 72 | 15.25 | 0.1683 | 0.3853 | 0.7486 | 0.0010 | 0.412 |
| 73 | 15.67 | 0.2164 | 0.4935 | 0.9567 | 0.0039 | 0.320 |
| 74 | 16.25 | 0.1431 | 0.2973 | 0.5658 | 0.0056 | 0.526 |
| 75 | 16.32 | 0.2777 | 0.6631 | 1.3016 | 0.0015 | 0.239 |
| 76 | 16.42 | 0.1626 | 0.3554 | 0.6864 | 0.0115 | 0.434 |
| 77 | 16.47 | 0.0960 | 0.2228 | 0.4348 | 0.0117 | 0.679 |
| 78 | 16.94 | 0.2569 | 0.5802 | 1.1269 | 0.0079 | 0.271 |
| 79 | 17.18 | 0.1233 | 0.2791 | 0.5417 | 0.0031 | 0.564 |
| 80 | 17.31 | 0.1028 | 0.2447 | 0.4802 | 0.0183 | 0.605 |
| 81 | 17.32 | 0.1661 | 0.3737 | 0.7256 | 0.0021 | 0.424 |
| 82 | 17.49 | 0.3096 | 0.5991 | 1.1221 | 0.0021 | 0.265 |
| 83 | 17.90 | 0.1850 | 0.3696 | 0.6960 | 0.0032 | 0.427 |
| 84 | 18.14 | 0.2092 | 0.4666 | 0.9041 | 0.0026 | 0.339 |
| 85 | 18.38 | 0.3456 | 0.7018 | 1.3315 | 0.0008 | 0.227 |
| 86 | 18.67 | 0.2268 | 0.4227 | 0.7836 | 0.0035 | 0.373 |
| 87 | 18.93 | 0.1916 | 0.4041 | 0.7724 | 0.0028 | 0.391 |
| 88 | 19.07 | 0.2086 | 0.4147 | 0.7832 | 0.0015 | 0.382 |
| 89 | 19.57 | 0.2321 | 0.4352 | 0.8058 | 0.0014 | 0.365 |
| 90 | 20.38 | 0.2805 | 0.5020 | 0.9147 | 0.0016 | 0.316 |
| 91 | 20.60 | 0.2811 | 0.4845 | 0.8748 | 0.0114 | 0.321 |
| 92 | 20.97 | 0.3723 | 0.6603 | 1.1979 | 0.0000 | 0.241 |
| 93 | 22.43 | 0.3049 | 0.5331 | 0.9591 | 0.0194 | 0.288 |
| 94 | 22.47 | 0.2891 | 0.4921 | 0.8800 | 0.0353 | 0.302 |
| 95 | 22.71 | 0.1638 | 0.2569 | 0.4501 | 0.0164 | 0.583 |
| 96 | 23.04 | 0.1998 | 0.3115 | 0.5444 | 0.0000 | 0.511 |

Over the whole mesh at 300 K, with the branches numbered by frequency and the means weighted by heat capacity:

| Branch | Mean THz | Heat capacity (kJ/(m³ K)) | Mean speed (km/s) | Mean width (THz) | Particle conductivity (mW/(m K)) |
| --- | --- | --- | --- | --- | --- |
| 1 | 1.61 | 35.8 | 1.640 | 0.0251 | 536.3 |
| 2 | 1.81 | 35.8 | 1.659 | 0.0309 | 712.9 |
| 3 | 2.13 | 35.7 | 1.545 | 0.0331 | 475.8 |
| 4 | 2.38 | 35.8 | 0.841 | 0.0475 | 40.6 |
| 5 | 2.58 | 35.7 | 0.753 | 0.0448 | 35.5 |
| 6 | 2.72 | 35.7 | 0.951 | 0.0467 | 57.9 |
| 7 | 2.90 | 35.6 | 0.787 | 0.0575 | 34.5 |
| 8 | 3.01 | 35.5 | 0.736 | 0.0699 | 25.7 |
| 9 | 3.15 | 35.5 | 0.698 | 0.0550 | 41.6 |
| 10 | 3.27 | 35.4 | 0.719 | 0.0545 | 23.3 |
| 11 | 3.40 | 35.4 | 0.333 | 0.0606 | 6.1 |
| 12 | 3.50 | 35.3 | 0.531 | 0.0626 | 10.4 |
| 13 | 3.70 | 35.2 | 0.659 | 0.0614 | 16.6 |
| 14 | 3.80 | 35.1 | 0.567 | 0.0661 | 12.4 |
| 15 | 3.94 | 35.1 | 0.811 | 0.0593 | 32.4 |
| 16 | 4.08 | 35.0 | 0.789 | 0.0590 | 23.4 |
| 17 | 4.22 | 34.9 | 0.788 | 0.0675 | 20.2 |
| 18 | 4.32 | 34.8 | 0.764 | 0.0724 | 18.4 |
| 19 | 4.48 | 34.7 | 1.215 | 0.0789 | 43.2 |
| 20 | 4.61 | 34.6 | 0.859 | 0.0765 | 23.4 |
| 21 | 4.76 | 34.5 | 0.767 | 0.0824 | 17.6 |
| 22 | 4.98 | 34.4 | 0.655 | 0.1102 | 9.5 |
| 23 | 5.21 | 34.2 | 1.095 | 0.1020 | 26.3 |
| 24 | 5.36 | 34.1 | 0.897 | 0.1147 | 15.7 |
| 25 | 5.60 | 33.9 | 0.803 | 0.1342 | 10.6 |
| 26 | 5.73 | 33.8 | 0.672 | 0.1333 | 7.4 |
| 27 | 5.94 | 33.6 | 1.098 | 0.1424 | 18.6 |
| 28 | 6.14 | 33.5 | 1.090 | 0.1567 | 17.7 |
| 29 | 6.45 | 33.2 | 1.641 | 0.1924 | 33.9 |
| 30 | 6.59 | 33.0 | 1.568 | 0.1920 | 33.5 |
| 31 | 6.95 | 32.7 | 0.454 | 0.2102 | 2.5 |
| 32 | 7.08 | 32.6 | 0.641 | 0.2137 | 4.3 |
| 33 | 7.23 | 32.5 | 1.076 | 0.2382 | 15.1 |
| 34 | 7.37 | 32.3 | 0.922 | 0.2333 | 12.0 |
| 35 | 7.61 | 32.1 | 0.979 | 0.2279 | 8.6 |
| 36 | 7.72 | 32.0 | 1.221 | 0.2319 | 14.5 |
| 37 | 8.31 | 31.3 | 0.832 | 0.2251 | 6.4 |
| 38 | 8.39 | 31.3 | 0.610 | 0.2210 | 3.8 |
| 39 | 9.01 | 30.6 | 0.628 | 0.2559 | 3.2 |
| 40 | 9.12 | 30.4 | 0.626 | 0.2650 | 3.0 |
| 41 | 9.34 | 30.2 | 0.789 | 0.2881 | 4.6 |
| 42 | 9.56 | 29.9 | 0.607 | 0.2841 | 3.9 |
| 43 | 9.74 | 29.7 | 0.766 | 0.3057 | 5.6 |
| 44 | 9.85 | 29.6 | 0.913 | 0.3051 | 6.8 |
| 45 | 10.05 | 29.3 | 0.785 | 0.3401 | 4.7 |
| 46 | 10.20 | 29.2 | 0.709 | 0.3494 | 3.0 |
| 47 | 10.54 | 28.7 | 0.751 | 0.2778 | 4.0 |
| 48 | 10.69 | 28.6 | 0.806 | 0.2829 | 4.6 |
| 49 | 10.99 | 28.2 | 1.128 | 0.2853 | 11.0 |
| 50 | 11.11 | 28.0 | 0.751 | 0.2860 | 5.2 |
| 51 | 11.46 | 27.6 | 1.323 | 0.2643 | 12.2 |
| 52 | 11.64 | 27.4 | 0.961 | 0.2585 | 6.7 |
| 53 | 11.91 | 27.0 | 0.643 | 0.2965 | 2.7 |
| 54 | 12.02 | 26.9 | 0.677 | 0.3078 | 3.2 |
| 55 | 12.22 | 26.6 | 0.708 | 0.3201 | 3.1 |
| 56 | 12.33 | 26.5 | 0.578 | 0.3263 | 2.5 |
| 57 | 12.51 | 26.2 | 0.621 | 0.3673 | 1.9 |
| 58 | 12.62 | 26.1 | 0.502 | 0.3455 | 1.7 |
| 59 | 12.76 | 25.9 | 0.508 | 0.3300 | 1.8 |
| 60 | 12.82 | 25.8 | 0.471 | 0.3335 | 1.3 |
| 61 | 13.08 | 25.5 | 0.948 | 0.3033 | 5.1 |
| 62 | 13.27 | 25.2 | 0.824 | 0.3327 | 3.5 |
| 63 | 13.48 | 24.9 | 0.909 | 0.3044 | 4.3 |
| 64 | 13.64 | 24.7 | 0.709 | 0.3053 | 2.9 |
| 65 | 13.86 | 24.4 | 0.417 | 0.3203 | 0.8 |
| 66 | 13.93 | 24.3 | 0.361 | 0.3422 | 0.7 |
| 67 | 14.24 | 23.9 | 0.580 | 0.3776 | 1.5 |
| 68 | 14.40 | 23.7 | 0.574 | 0.3740 | 1.4 |
| 69 | 14.64 | 23.4 | 0.701 | 0.3315 | 2.3 |
| 70 | 14.88 | 23.1 | 0.696 | 0.3723 | 2.3 |
| 71 | 15.38 | 22.4 | 1.073 | 0.5095 | 3.3 |
| 72 | 15.59 | 22.1 | 0.712 | 0.4882 | 1.7 |
| 73 | 15.91 | 21.7 | 0.652 | 0.4518 | 1.3 |
| 74 | 16.15 | 21.4 | 0.591 | 0.3933 | 1.1 |
| 75 | 16.32 | 21.1 | 0.697 | 0.3784 | 1.8 |
| 76 | 16.48 | 20.9 | 0.628 | 0.3429 | 2.1 |
| 77 | 16.71 | 20.6 | 1.010 | 0.4393 | 3.1 |
| 78 | 17.01 | 20.2 | 0.759 | 0.4794 | 1.7 |
| 79 | 17.26 | 19.9 | 0.320 | 0.3418 | 0.4 |
| 80 | 17.36 | 19.8 | 0.315 | 0.3239 | 0.4 |
| 81 | 17.55 | 19.5 | 0.629 | 0.3835 | 1.4 |
| 82 | 17.74 | 19.3 | 0.891 | 0.4111 | 2.4 |
| 83 | 17.93 | 19.0 | 0.677 | 0.3765 | 1.6 |
| 84 | 18.14 | 18.8 | 0.787 | 0.3979 | 1.8 |
| 85 | 18.59 | 18.2 | 0.642 | 0.4319 | 1.3 |
| 86 | 18.85 | 17.9 | 0.630 | 0.4132 | 1.5 |
| 87 | 19.18 | 17.4 | 0.693 | 0.4651 | 1.2 |
| 88 | 19.36 | 17.2 | 0.688 | 0.4660 | 1.3 |
| 89 | 19.76 | 16.7 | 0.651 | 0.4976 | 0.9 |
| 90 | 20.03 | 16.4 | 0.945 | 0.4966 | 1.7 |
| 91 | 20.50 | 15.8 | 0.631 | 0.5013 | 0.7 |
| 92 | 20.81 | 15.5 | 0.428 | 0.6101 | 0.3 |
| 93 | 22.27 | 13.8 | 0.793 | 0.4380 | 1.6 |
| 94 | 22.44 | 13.6 | 0.476 | 0.4885 | 0.6 |
| 95 | 22.59 | 13.5 | 0.437 | 0.3615 | 0.6 |
| 96 | 22.78 | 13.3 | 0.588 | 0.3348 | 0.9 |

The heat capacity comes to 2.64 MJ/(m³ K), and the last column to 2.61 W/(m K). The mean mode moves at 0.81 km/s and has a width of 0.23 THz, against a mean spacing between branches of 23.01/96 = 0.24 THz. Weighted by the particle conductivity, the median speed is 2.67 km/s, the median lifetime 10.0 ps and the median mean free path 26 nm.

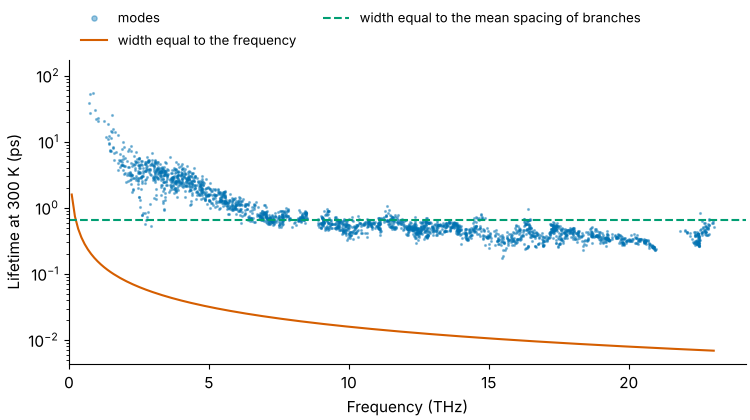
The lifetimes at 300 K of 2,500 modes of F1, picked at random from the mesh's distinct wave vectors. Modes below the dashed line overlap their neighbours, as do some above it where branches crowd. Below the solid line a mode would hardly oscillate, and none of those drawn lies there.

### The conductivity

Conductivities are in W/(m K). x, y and z are the Cartesian axes in which the conventional cell's unit vectors are a = (1.000, 0.000, 0.000), b = (0.000, 1.000, 0.000), c = (0.000, 0.000, 1.000).

| T (K) | xx | yy | zz | yz | xz | xy | Mean as particles | Mean between branches | Mean in total | Width ÷ frequency, capped at 100%, mean by heat capacity |
| --- | --- | --- | --- | --- | --- | --- | --- | --- | --- | --- |
| 50 | 36.870 | 23.887 | 31.784 | 0.000 | 0.000 | 0.000 | 30.816 | 0.031 | 30.847 | 0.1% |
| 100 | 12.795 | 7.474 | 10.475 | 0.000 | 0.000 | 0.000 | 10.112 | 0.136 | 10.248 | 0.5% |
| 150 | 7.995 | 4.311 | 6.119 | 0.000 | 0.000 | 0.000 | 5.886 | 0.256 | 6.142 | 1.0% |
| 200 | 6.027 | 3.087 | 4.399 | 0.000 | 0.000 | 0.000 | 4.136 | 0.368 | 4.504 | 1.5% |
| 300 | 4.330 | 2.101 | 2.989 | 0.000 | 0.000 | 0.000 | 2.607 | 0.533 | 3.140 | 2.3% |
| 400 | 3.560 | 1.692 | 2.391 | 0.000 | 0.000 | 0.000 | 1.913 | 0.634 | 2.548 | 3.2% |
| 500 | 3.110 | 1.470 | 2.061 | 0.000 | 0.000 | 0.000 | 1.515 | 0.699 | 2.214 | 4.0% |
| 600 | 2.809 | 1.332 | 1.852 | 0.000 | 0.000 | 0.000 | 1.256 | 0.742 | 1.998 | 4.8% |
| 750 | 2.503 | 1.199 | 1.652 | 0.000 | 0.000 | 0.000 | 1.000 | 0.785 | 1.785 | 6.0% |
| 900 | 2.292 | 1.115 | 1.523 | 0.000 | 0.000 | 0.000 | 0.831 | 0.812 | 1.643 | 7.3% |

At 300 K the principal values are 2.10, 2.99 and 4.33, and the terms between branches give 17% of the mean. From 300 to 600 K the mean goes as T to the power −0.65, where particles with a classical heat capacity would give −1. The value at 50 K hangs on few modes, and is the least sure.

With the heat capacity C, the mean conductivity gives the diffusivity κ/C, which sets how fast a change of temperature spreads, and the effusivity √(κC), which sets how much heat a surface takes up.

| T (K) | κ (W/(m K)) | C (MJ/(m³ K)) | Diffusivity (mm²/s) | Effusivity (W √s/(m² K)) |
| --- | --- | --- | --- | --- |
| 100 | 10.2 | 1.05 | 9.76 | 3280 |
| 300 | 3.14 | 2.64 | 1.19 | 2880 |
| 600 | 2.00 | 3.22 | 0.621 | 2540 |

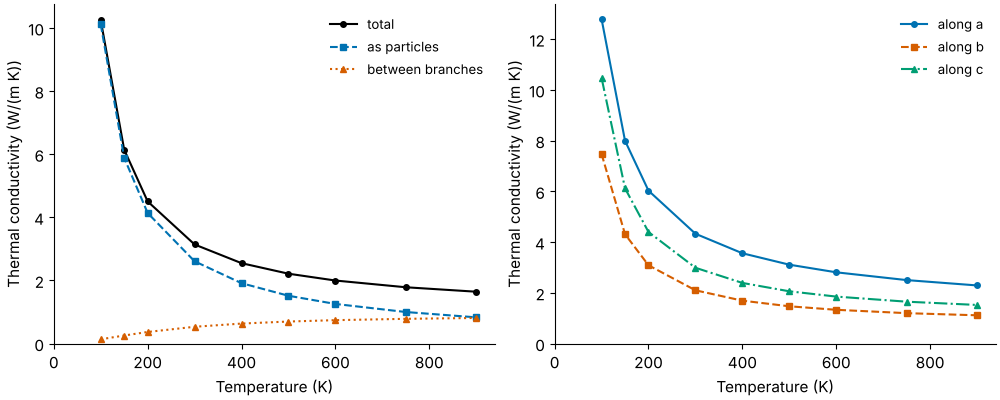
The lattice's thermal conductivity of F1, from the first run (on a mesh, with Lorentzian lines), as the mean over directions with its two parts (left), and in total along the conventional cell's axes (right).

### Which phonons carry it

| Frequency (THz) | Particle conductivity at 300 K (mW/(m K)) |
| --- | --- |
| 0.00 to 1.15 | 636.5 |
| 1.15 to 2.30 | 1084.3 |
| 2.30 to 3.46 | 270.4 |
| 3.46 to 4.61 | 188.8 |
| 4.61 to 5.76 | 100.4 |
| 5.76 to 6.91 | 101.4 |
| 6.91 to 8.06 | 56.6 |
| 8.06 to 9.22 | 18.0 |
| 9.22 to 10.37 | 27.4 |
| 10.37 to 11.52 | 30.5 |
| 11.52 to 12.67 | 27.5 |
| 12.67 to 13.82 | 19.5 |
| 13.82 to 14.98 | 8.0 |
| 14.98 to 16.13 | 8.1 |
| 16.13 to 17.28 | 9.2 |
| 17.28 to 18.43 | 7.7 |
| 18.43 to 19.58 | 5.3 |
| 19.58 to 20.74 | 3.6 |
| 20.74 to 21.89 | 0.2 |
| 21.89 to 23.04 | 3.7 |

| Mean free path up to (nm) | Share of the particle conductivity |
| --- | --- |
| 0.24 | 0.4% |
| 0.48 | 2.5% |
| 0.96 | 6.3% |
| 1.9 | 14.1% |
| 3.9 | 26.4% |
| 7.7 | 33.9% |
| 15 | 39.7% |
| 31 | 51.1% |
| 62 | 70.3% |
| 124 | 85.6% |

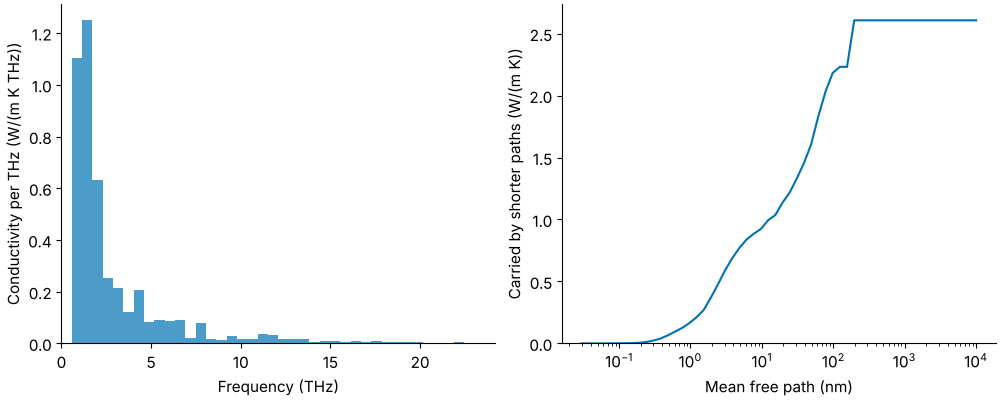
Which phonons of F1 carry the particle part of the conductivity at 300 K, by frequency (left) and accumulated over mean free path (right). Half of it comes from under 1.7 THz, and half from paths shorter than 26 nm.

Walls a distance L apart add a rate of about v/L to each mode. This is the mean conductivity with them, taking the terms between branches as unchanged, beside that of an isotopically pure crystal.

| T (K) | Large crystal | L = 10 nm | L = 30 nm | L = 100 nm | L = 1,000 nm | No isotopes |
| --- | --- | --- | --- | --- | --- | --- |
| 100 | 10.2 | 1.63 | 2.86 | 4.67 | 8.45 | 10.3 |
| 300 | 3.14 | 1.57 | 1.99 | 2.48 | 3.02 | 3.15 |
| 600 | 2.00 | 1.40 | 1.61 | 1.81 | 1.97 | 2.00 |

### Convergence

At 300 K, as means over directions in W/(m K):

| Run | Wave vectors | Range of the constants (Å) | As particles | Between branches | Total |
| --- | --- | --- | --- | --- | --- |
| Main | 175 | 4.93 | 2.607 | 0.533 | 3.140 |
| Coarser mesh | 60 | 4.93 | 2.105 | 0.581 | 2.686 |
| Coarser mesh and shorter range | 60 | 4.04 | 2.217 | 0.581 | 2.798 |

The bar below also uses the test against r²SCAN+rVV10 that was made for the thermal expansion, in which the potential's harmonic forces were 0.99 times DFT's, and its anharmonic ones 1.03 times.

The runs' differences give an error bar on the mean at 300 K. Where the finer mesh gives more, what a mesh misses is taken to go as its spacing. The particle part goes as the harmonic constants to the power 3.5, over the square of the cubic ones, and the coherence roughly as the root of the harmonic ones. Scaling each set to match DFT's forces gives the last two rows.

| Source | Arithmetic | Change (W/(m K)) |
| --- | --- | --- |
| Mesh, carried on to an endless one | (3.140 − 2.686)/(∛(175/60) − 1) | 1.059 |
| Range of the constants | 2.798 − 2.686 | 0.112 |
| The potential against DFT, in the particle part | 2.607 × (1.03²/0.99^3.5 − 1) | 0.258 |
| The potential against DFT, in the coherence | 0.533 × (1/√0.99 − 1) | 0.003 |

The root of the sum of their squares is 1.096 W/(m K).

A finite mesh misses the longest sound waves, and relaxation times treat collisions that keep the crystal momentum as if they resisted the flow. Both tend to make the value too low, and leaving out four-phonon scattering and defects makes it too high.

## The polymorph's values

At 300 K the mean is 3.1 ± 1.1 W/(m K). That bar is the mean's alone, and covers the mesh and the range of the third-order constants, and the potential's difference from DFT. It doesn't cover the harmonic supercell's size, four-phonon scattering, the shift of frequencies with temperature or defects, which may matter more.

At 300 K F1 conducts 4.33, 2.10 and 2.99 W/(m K) along its conventional axes a, b and c. Half of its particle part comes from mean free paths under 26 nm, and grains of 30 nm would bring the mean down to 1.99 W/(m K).

In F1 a coarser mesh changes the value at 300 K by −14%, so it isn't converged to better than that. The potential has no spins, so magnetic order, its heat capacity and its coupling to the lattice are left out. No separate long-range electric term is added to the phonons, so the splitting of longitudinal from transverse optical modes is missing at Γ and rough near it. The values are for a perfect crystal, and assume that the phase survives at each temperature.


